# Thermal conductivity of the lattice: Be3V3Cu2IO12, polymorph S1

The DFT runs are in VASP (r²SCAN+rVV10).

The nominal charges in Be3V3Cu2IO12 are Be +2, V +5, Cu +2, I -1 and O -2.

The phonons here are calculated in the learned interatomic potential that was used for the structure search.

Phonons carry heat in two ways. Each mode travels as a particle until it is scattered, which gives κ = Σ c·v·v·τ/V from its heat capacity c, group velocity v and lifetime τ. Where branches lie closer together than their widths, heat also passes between them like a wave. That second part, the coherence, comes from the terms of the Green–Kubo formula that join two different branches at one wave vector, each weighted by a Lorentzian of their difference in frequency with the sum of their widths. It is negligible in simple crystals, but its share grows with temperature, and it can dominate in large or soft cells. Both need the modes' widths, and so the cubic part of the energy.

## Polymorph S1

The structure (42 atoms in the primitive cell) is at rest in the potential, and its harmonic constants come from a supercell of 2982 atoms.

### How anharmonic it is

Six supercells were drawn at each temperature from the harmonic phonons' own distribution of displacements, with zero-point motion and without modes under 0.3 THz. The measure is the rms of the force that the harmonic constants miss, over the rms of the whole force. The test's supercell is smaller than the phonons', and has harmonic constants of its own. Perturbation theory is taken here to be rough where that passes 0.4.

| T (K) | All atoms | Be | O | V | Cu | I |
| --- | --- | --- | --- | --- | --- | --- |
| 100 | 0.190 | 0.259 | 0.187 | 0.164 | 0.270 | 0.148 |
| 300 | 0.224 | 0.287 | 0.222 | 0.197 | 0.306 | 0.211 |
| 600 | 0.314 | 0.339 | 0.328 | 0.277 | 0.380 | 0.250 |

### Third-order force constants

Each atom of the primitive cell was moved by ±0.03 Å along each axis, together with each atom within 5.30 Å of it, in a supercell of 168 atoms. That took 70,056 supercells. From the force F on a third atom, Φ = −[F(+,+) − F(+,−) − F(−,+) + F(−,−)]/(4h²), where h is the step. The constants were kept for the 43,758 ordered sets of three atoms, the first in the primitive cell, that all lie within that range of one another. They should not depend on the order of the three, and averaging over the orders changed them by 0.30%. They should also sum to zero over any one atom, since moving the whole crystal costs nothing. The cut-off breaks that rule slightly, and restoring it changed them by 0.83%.

### Widths

A mode decays into two others, or merges with one, at a rate given by the golden rule, and its width is that rate over 2π. The sum runs over a mesh of 100 wave vectors, of which 21 are distinct, with tetrahedra for the conservation of energy. Natural isotopes add a width that doesn't depend on temperature. Widths here are full widths in THz, and a lifetime is τ = 1/(2π × width). These are the optical modes at Γ. The rule fails for a mode that is wider than its frequency, and overstates the isotopes' width in a flat branch. Modes within 0.005 THz, as those are that symmetry makes equal, share their mean width. No separate long-range electric term is added to the phonons, so the splitting of longitudinal from transverse optical modes is missing at Γ and rough near it.

| Mode | THz | Width at 100 K | 300 K | 600 K | From isotopes | Lifetime at 300 K (ps) |
| --- | --- | --- | --- | --- | --- | --- |
| 4 | 1.96 | 0.0034 | 0.0145 | 0.0309 | 0.0000 | 10.9 |
| 5 | 1.96 | 0.0034 | 0.0145 | 0.0309 | 0.0000 | 10.9 |
| 6 | 2.28 | 0.0076 | 0.0338 | 0.0722 | 0.0001 | 4.70 |
| 7 | 2.28 | 0.0076 | 0.0338 | 0.0722 | 0.0001 | 4.70 |
| 8 | 2.29 | 0.0059 | 0.0306 | 0.0664 | 0.0001 | 5.19 |
| 9 | 2.50 | 0.0039 | 0.0177 | 0.0379 | 0.0000 | 8.99 |
| 10 | 2.66 | 0.0174 | 0.0805 | 0.1714 | 0.0001 | 1.97 |
| 11 | 2.78 | 0.0065 | 0.0307 | 0.0664 | 0.0002 | 5.15 |
| 12 | 2.78 | 0.0065 | 0.0307 | 0.0664 | 0.0002 | 5.15 |
| 13 | 2.79 | 0.0160 | 0.0711 | 0.1504 | 0.0001 | 2.23 |
| 14 | 3.49 | 0.0092 | 0.0445 | 0.0970 | 0.0005 | 3.53 |
| 15 | 3.49 | 0.0092 | 0.0445 | 0.0970 | 0.0005 | 3.53 |
| 16 | 3.68 | 0.0113 | 0.0531 | 0.1151 | 0.0006 | 2.96 |
| 17 | 3.68 | 0.0113 | 0.0531 | 0.1151 | 0.0006 | 2.96 |
| 18 | 3.73 | 0.0070 | 0.0306 | 0.0656 | 0.0025 | 4.81 |
| 19 | 3.93 | 0.0130 | 0.0552 | 0.1163 | 0.0017 | 2.80 |
| 20 | 3.96 | 0.0126 | 0.0564 | 0.1203 | 0.0006 | 2.79 |
| 21 | 3.96 | 0.0126 | 0.0564 | 0.1203 | 0.0006 | 2.79 |
| 22 | 4.05 | 0.0162 | 0.0816 | 0.1771 | 0.0003 | 1.94 |
| 23 | 4.16 | 0.0241 | 0.0955 | 0.2022 | 0.0005 | 1.66 |
| 24 | 4.69 | 0.0187 | 0.0849 | 0.1829 | 0.0002 | 1.87 |
| 25 | 4.69 | 0.0187 | 0.0849 | 0.1829 | 0.0002 | 1.87 |
| 26 | 4.70 | 0.0124 | 0.0483 | 0.1028 | 0.0004 | 3.26 |
| 27 | 5.23 | 0.0245 | 0.0966 | 0.2086 | 0.0013 | 1.63 |
| 28 | 5.63 | 0.0249 | 0.0941 | 0.1986 | 0.0005 | 1.68 |
| 29 | 5.63 | 0.0249 | 0.0941 | 0.1986 | 0.0005 | 1.68 |
| 30 | 5.80 | 0.0343 | 0.1251 | 0.2621 | 0.0007 | 1.27 |
| 31 | 5.87 | 0.0210 | 0.0793 | 0.1671 | 0.0003 | 2.00 |
| 32 | 5.87 | 0.0210 | 0.0793 | 0.1671 | 0.0003 | 2.00 |
| 33 | 5.89 | 0.0173 | 0.0772 | 0.1681 | 0.0007 | 2.04 |
| 34 | 6.12 | 0.0371 | 0.1346 | 0.2827 | 0.0006 | 1.18 |
| 35 | 6.32 | 0.0311 | 0.1147 | 0.2395 | 0.0017 | 1.37 |
| 36 | 6.32 | 0.0311 | 0.1147 | 0.2395 | 0.0017 | 1.37 |
| 37 | 6.41 | 0.0252 | 0.0892 | 0.1853 | 0.0022 | 1.74 |
| 38 | 6.50 | 0.0377 | 0.1290 | 0.2690 | 0.0003 | 1.23 |
| 39 | 6.87 | 0.0231 | 0.0973 | 0.2088 | 0.0005 | 1.63 |
| 40 | 6.92 | 0.0485 | 0.1764 | 0.3720 | 0.0003 | 0.901 |
| 41 | 6.92 | 0.0485 | 0.1764 | 0.3720 | 0.0003 | 0.901 |
| 42 | 6.94 | 0.0602 | 0.1915 | 0.3918 | 0.0007 | 0.828 |
| 43 | 7.33 | 0.0370 | 0.1455 | 0.3129 | 0.0009 | 1.09 |
| 44 | 7.44 | 0.0211 | 0.0747 | 0.1615 | 0.0002 | 2.13 |
| 45 | 7.63 | 0.0432 | 0.1481 | 0.3114 | 0.0004 | 1.07 |
| 46 | 7.63 | 0.0432 | 0.1481 | 0.3114 | 0.0004 | 1.07 |
| 47 | 8.12 | 0.0540 | 0.2126 | 0.4491 | 0.0005 | 0.747 |
| 48 | 8.30 | 0.0369 | 0.1268 | 0.2712 | 0.0002 | 1.25 |
| 49 | 8.57 | 0.0737 | 0.2461 | 0.5166 | 0.0004 | 0.646 |
| 50 | 8.57 | 0.0737 | 0.2461 | 0.5166 | 0.0004 | 0.646 |
| 51 | 8.78 | 0.0429 | 0.1764 | 0.3923 | 0.0006 | 0.899 |
| 52 | 8.84 | 0.0374 | 0.1294 | 0.2805 | 0.0004 | 1.23 |
| 53 | 9.27 | 0.0666 | 0.2340 | 0.4913 | 0.0000 | 0.680 |
| 54 | 9.27 | 0.0666 | 0.2340 | 0.4913 | 0.0000 | 0.680 |
| 55 | 9.78 | 0.0728 | 0.2572 | 0.5517 | 0.0004 | 0.618 |
| 56 | 9.78 | 0.0728 | 0.2572 | 0.5517 | 0.0004 | 0.618 |
| 57 | 10.04 | 0.0591 | 0.1770 | 0.3688 | 0.0011 | 0.894 |
| 58 | 10.04 | 0.0591 | 0.1770 | 0.3688 | 0.0011 | 0.894 |
| 59 | 10.31 | 0.0483 | 0.1607 | 0.3454 | 0.0006 | 0.987 |
| 60 | 10.32 | 0.0651 | 0.1962 | 0.4207 | 0.0005 | 0.809 |
| 61 | 10.54 | 0.0559 | 0.1610 | 0.3328 | 0.0001 | 0.988 |
| 62 | 10.88 | 0.0815 | 0.2306 | 0.4749 | 0.0007 | 0.688 |
| 63 | 10.88 | 0.0815 | 0.2306 | 0.4749 | 0.0007 | 0.688 |
| 64 | 11.11 | 0.0411 | 0.1217 | 0.2550 | 0.0014 | 1.29 |
| 65 | 11.31 | 0.0898 | 0.2255 | 0.4597 | 0.0041 | 0.693 |
| 66 | 11.32 | 0.1017 | 0.2565 | 0.5284 | 0.0023 | 0.615 |
| 67 | 11.67 | 0.0635 | 0.1724 | 0.3567 | 0.0013 | 0.916 |
| 68 | 11.73 | 0.0603 | 0.1677 | 0.3480 | 0.0009 | 0.944 |
| 69 | 11.73 | 0.0603 | 0.1677 | 0.3480 | 0.0009 | 0.944 |
| 70 | 11.98 | 0.0916 | 0.2446 | 0.5056 | 0.0027 | 0.644 |
| 71 | 12.41 | 0.0887 | 0.2201 | 0.4449 | 0.0025 | 0.715 |
| 72 | 12.41 | 0.0887 | 0.2201 | 0.4449 | 0.0025 | 0.715 |
| 73 | 12.45 | 0.1842 | 0.4491 | 0.9072 | 0.0049 | 0.351 |
| 74 | 12.51 | 0.1055 | 0.2626 | 0.5314 | 0.0006 | 0.605 |
| 75 | 12.88 | 0.1284 | 0.3470 | 0.7333 | 0.0006 | 0.458 |
| 76 | 12.88 | 0.1284 | 0.3470 | 0.7333 | 0.0006 | 0.458 |
| 77 | 12.96 | 0.0510 | 0.1430 | 0.3066 | 0.0038 | 1.08 |
| 78 | 13.25 | 0.0894 | 0.2587 | 0.5569 | 0.0012 | 0.613 |
| 79 | 13.79 | 0.1046 | 0.2683 | 0.5523 | 0.0002 | 0.593 |
| 80 | 13.83 | 0.1086 | 0.2779 | 0.5738 | 0.0004 | 0.572 |
| 81 | 13.83 | 0.1086 | 0.2779 | 0.5738 | 0.0004 | 0.572 |
| 82 | 14.44 | 0.1360 | 0.3418 | 0.7078 | 0.0039 | 0.460 |
| 83 | 14.98 | 0.1325 | 0.3175 | 0.6381 | 0.0072 | 0.490 |
| 84 | 14.99 | 0.1481 | 0.3680 | 0.7548 | 0.0048 | 0.427 |
| 85 | 18.44 | 0.0882 | 0.2504 | 0.5501 | 0.0002 | 0.635 |
| 86 | 18.44 | 0.0882 | 0.2504 | 0.5501 | 0.0002 | 0.635 |
| 87 | 18.87 | 0.0678 | 0.1970 | 0.4152 | 0.0004 | 0.806 |
| 88 | 18.87 | 0.0678 | 0.1970 | 0.4152 | 0.0004 | 0.806 |
| 89 | 18.91 | 0.1340 | 0.2775 | 0.5468 | 0.0005 | 0.573 |
| 90 | 19.07 | 0.0823 | 0.2004 | 0.4173 | 0.0003 | 0.793 |
| 91 | 19.61 | 0.1456 | 0.2879 | 0.5638 | 0.0009 | 0.551 |
| 92 | 19.74 | 0.0718 | 0.2020 | 0.4475 | 0.0003 | 0.786 |
| 93 | 19.74 | 0.0718 | 0.2020 | 0.4475 | 0.0003 | 0.786 |
| 94 | 19.94 | 0.1214 | 0.2500 | 0.4883 | 0.0001 | 0.636 |
| 95 | 20.05 | 0.0806 | 0.2107 | 0.4425 | 0.0005 | 0.754 |
| 96 | 20.10 | 0.1112 | 0.2797 | 0.5708 | 0.0011 | 0.567 |
| 97 | 20.74 | 0.0910 | 0.2134 | 0.4353 | 0.0027 | 0.736 |
| 98 | 20.74 | 0.0910 | 0.2134 | 0.4353 | 0.0027 | 0.736 |
| 99 | 21.15 | 0.1697 | 0.2964 | 0.5464 | 0.0018 | 0.534 |
| 100 | 21.59 | 0.1662 | 0.3441 | 0.6629 | 0.0002 | 0.462 |
| 101 | 21.64 | 0.1103 | 0.2412 | 0.4775 | 0.0001 | 0.660 |
| 102 | 21.94 | 0.1914 | 0.3370 | 0.6223 | 0.0024 | 0.469 |
| 103 | 21.94 | 0.1914 | 0.3370 | 0.6223 | 0.0024 | 0.469 |
| 104 | 22.45 | 0.1676 | 0.3213 | 0.6062 | 0.0006 | 0.494 |
| 105 | 22.45 | 0.1676 | 0.3213 | 0.6062 | 0.0006 | 0.494 |
| 106 | 23.56 | 0.3018 | 0.5078 | 0.9169 | 0.0009 | 0.313 |
| 107 | 23.56 | 0.3018 | 0.5078 | 0.9169 | 0.0009 | 0.313 |
| 108 | 23.57 | 0.3588 | 0.5612 | 0.9907 | 0.0014 | 0.283 |
| 109 | 23.80 | 0.1941 | 0.3502 | 0.6426 | 0.0028 | 0.451 |
| 110 | 25.45 | 0.1822 | 0.2893 | 0.5082 | 0.0001 | 0.550 |
| 111 | 25.45 | 0.1822 | 0.2893 | 0.5082 | 0.0001 | 0.550 |
| 112 | 25.77 | 0.2066 | 0.3332 | 0.5867 | 0.0115 | 0.462 |
| 113 | 26.44 | 0.1632 | 0.2593 | 0.4531 | 0.0067 | 0.598 |
| 114 | 26.74 | 0.3724 | 0.5663 | 0.9722 | 0.0000 | 0.281 |
| 115 | 26.99 | 0.0938 | 0.1836 | 0.3432 | 0.0056 | 0.841 |
| 116 | 26.99 | 0.0938 | 0.1836 | 0.3432 | 0.0056 | 0.841 |
| 117 | 27.22 | 0.1711 | 0.2971 | 0.5352 | 0.0031 | 0.530 |
| 118 | 27.40 | 0.2474 | 0.3826 | 0.6638 | 0.0092 | 0.406 |
| 119 | 28.73 | 0.2645 | 0.4049 | 0.6968 | 0.0201 | 0.374 |
| 120 | 29.52 | 0.2414 | 0.3673 | 0.6273 | 0.0058 | 0.427 |
| 121 | 29.65 | 0.3140 | 0.4527 | 0.7563 | 0.0106 | 0.344 |
| 122 | 29.65 | 0.3140 | 0.4527 | 0.7563 | 0.0106 | 0.344 |
| 123 | 30.97 | 0.2102 | 0.3062 | 0.5102 | 0.0443 | 0.454 |
| 124 | 30.99 | 0.2162 | 0.3001 | 0.4916 | 0.0174 | 0.501 |
| 125 | 31.00 | 0.2267 | 0.3224 | 0.5329 | 0.0082 | 0.482 |
| 126 | 31.00 | 0.2267 | 0.3224 | 0.5329 | 0.0082 | 0.482 |

Over the whole mesh at 300 K, with the branches numbered by frequency and the means weighted by heat capacity:

| Branch | Mean THz | Heat capacity (kJ/(m³ K)) | Mean speed (km/s) | Mean width (THz) | Particle conductivity (mW/(m K)) |
| --- | --- | --- | --- | --- | --- |
| 1 | 1.35 | 23.8 | 1.271 | 0.0100 | 637.3 |
| 2 | 1.51 | 23.8 | 1.453 | 0.0120 | 641.3 |
| 3 | 1.75 | 23.7 | 0.856 | 0.0138 | 279.9 |
| 4 | 1.86 | 24.0 | 0.421 | 0.0140 | 24.6 |
| 5 | 2.01 | 23.9 | 0.641 | 0.0208 | 40.2 |
| 6 | 2.15 | 23.9 | 0.453 | 0.0322 | 12.1 |
| 7 | 2.29 | 23.9 | 0.584 | 0.0316 | 18.6 |
| 8 | 2.40 | 23.8 | 0.529 | 0.0311 | 17.6 |
| 9 | 2.58 | 23.8 | 0.674 | 0.0303 | 28.3 |
| 10 | 2.72 | 23.8 | 0.677 | 0.0360 | 21.3 |
| 11 | 2.83 | 23.7 | 0.533 | 0.0371 | 15.9 |
| 12 | 2.95 | 23.7 | 0.636 | 0.0335 | 17.0 |
| 13 | 3.10 | 23.6 | 0.578 | 0.0394 | 13.6 |
| 14 | 3.27 | 23.6 | 0.671 | 0.0443 | 17.5 |
| 15 | 3.40 | 23.5 | 0.605 | 0.0477 | 14.8 |
| 16 | 3.52 | 23.5 | 0.500 | 0.0561 | 7.0 |
| 17 | 3.61 | 23.5 | 0.374 | 0.0607 | 3.9 |
| 18 | 3.70 | 23.4 | 0.405 | 0.0584 | 4.5 |
| 19 | 3.81 | 23.4 | 0.409 | 0.0661 | 4.3 |
| 20 | 3.95 | 23.3 | 0.489 | 0.0675 | 7.1 |
| 21 | 4.09 | 23.3 | 0.598 | 0.0657 | 8.7 |
| 22 | 4.20 | 23.2 | 0.643 | 0.0623 | 9.7 |
| 23 | 4.36 | 23.2 | 0.691 | 0.0626 | 11.7 |
| 24 | 4.55 | 23.1 | 0.613 | 0.0767 | 6.8 |
| 25 | 4.66 | 23.0 | 0.686 | 0.0754 | 10.3 |
| 26 | 4.79 | 23.0 | 0.684 | 0.0771 | 10.3 |
| 27 | 4.91 | 22.9 | 0.605 | 0.0839 | 6.9 |
| 28 | 5.12 | 22.8 | 0.807 | 0.0869 | 12.0 |
| 29 | 5.28 | 22.7 | 0.832 | 0.0874 | 11.6 |
| 30 | 5.46 | 22.7 | 0.678 | 0.0929 | 8.5 |
| 31 | 5.65 | 22.6 | 0.792 | 0.0953 | 9.5 |
| 32 | 5.82 | 22.5 | 0.822 | 0.0919 | 11.4 |
| 33 | 5.95 | 22.4 | 0.642 | 0.0940 | 6.6 |
| 34 | 6.10 | 22.3 | 0.808 | 0.0953 | 9.6 |
| 35 | 6.24 | 22.2 | 0.638 | 0.1089 | 5.2 |
| 36 | 6.33 | 22.2 | 0.527 | 0.1076 | 3.9 |
| 37 | 6.47 | 22.1 | 0.440 | 0.1178 | 2.8 |
| 38 | 6.60 | 22.0 | 0.472 | 0.1311 | 2.5 |
| 39 | 6.74 | 21.9 | 0.469 | 0.1376 | 2.3 |
| 40 | 6.85 | 21.9 | 0.535 | 0.1433 | 2.9 |
| 41 | 6.99 | 21.8 | 0.705 | 0.1368 | 5.8 |
| 42 | 7.16 | 21.7 | 0.622 | 0.1725 | 3.5 |
| 43 | 7.41 | 21.5 | 0.934 | 0.1684 | 7.0 |
| 44 | 7.60 | 21.4 | 0.880 | 0.1674 | 6.6 |
| 45 | 7.79 | 21.2 | 0.764 | 0.1687 | 4.7 |
| 46 | 7.97 | 21.1 | 0.647 | 0.1650 | 3.4 |
| 47 | 8.14 | 21.0 | 0.798 | 0.1750 | 4.9 |
| 48 | 8.34 | 20.8 | 0.642 | 0.1769 | 3.6 |
| 49 | 8.58 | 20.7 | 0.629 | 0.1945 | 2.8 |
| 50 | 8.72 | 20.6 | 0.535 | 0.1977 | 2.0 |
| 51 | 8.89 | 20.4 | 0.590 | 0.2019 | 2.4 |
| 52 | 9.04 | 20.3 | 0.539 | 0.1687 | 2.2 |
| 53 | 9.19 | 20.2 | 0.474 | 0.1809 | 1.7 |
| 54 | 9.37 | 20.1 | 0.415 | 0.1708 | 1.4 |
| 55 | 9.52 | 20.0 | 0.589 | 0.2128 | 2.4 |
| 56 | 9.73 | 19.8 | 0.725 | 0.1897 | 3.6 |
| 57 | 9.91 | 19.7 | 0.440 | 0.1840 | 1.3 |
| 58 | 10.07 | 19.5 | 0.264 | 0.1949 | 0.5 |
| 59 | 10.27 | 19.4 | 0.454 | 0.2353 | 1.1 |
| 60 | 10.43 | 19.2 | 0.411 | 0.2631 | 0.8 |
| 61 | 10.63 | 19.1 | 0.520 | 0.2344 | 1.6 |
| 62 | 10.77 | 19.0 | 0.569 | 0.2488 | 2.2 |
| 63 | 10.93 | 18.8 | 0.562 | 0.2355 | 1.6 |
| 64 | 11.06 | 18.7 | 0.508 | 0.2124 | 1.5 |
| 65 | 11.19 | 18.6 | 0.488 | 0.2260 | 1.3 |
| 66 | 11.35 | 18.5 | 0.447 | 0.2350 | 1.1 |
| 67 | 11.62 | 18.2 | 0.403 | 0.2227 | 1.0 |
| 68 | 11.73 | 18.1 | 0.614 | 0.2265 | 1.9 |
| 69 | 11.84 | 18.0 | 0.423 | 0.2146 | 1.2 |
| 70 | 11.97 | 17.9 | 0.344 | 0.2333 | 0.6 |
| 71 | 12.21 | 17.7 | 0.649 | 0.2680 | 2.2 |
| 72 | 12.39 | 17.6 | 0.223 | 0.3347 | 0.2 |
| 73 | 12.45 | 17.5 | 0.195 | 0.2984 | 0.1 |
| 74 | 12.60 | 17.4 | 0.207 | 0.2261 | 0.2 |
| 75 | 12.78 | 17.2 | 0.534 | 0.2946 | 1.0 |
| 76 | 12.94 | 17.1 | 0.280 | 0.2396 | 0.4 |
| 77 | 13.07 | 17.0 | 0.419 | 0.2370 | 0.8 |
| 78 | 13.20 | 16.9 | 0.350 | 0.2816 | 0.5 |
| 79 | 13.57 | 16.5 | 0.354 | 0.2614 | 0.5 |
| 80 | 13.95 | 16.2 | 0.393 | 0.3094 | 0.5 |
| 81 | 14.14 | 16.0 | 0.659 | 0.2960 | 1.6 |
| 82 | 14.45 | 15.7 | 0.552 | 0.3306 | 0.9 |
| 83 | 14.95 | 15.3 | 0.170 | 0.3680 | 0.1 |
| 84 | 15.02 | 15.2 | 0.142 | 0.3844 | 0.1 |
| 85 | 18.47 | 12.2 | 0.197 | 0.2530 | 0.1 |
| 86 | 18.55 | 12.1 | 0.268 | 0.2528 | 0.3 |
| 87 | 18.71 | 12.0 | 0.312 | 0.2342 | 0.3 |
| 88 | 18.91 | 11.8 | 0.566 | 0.2345 | 1.1 |
| 89 | 19.02 | 11.8 | 0.456 | 0.2295 | 0.7 |
| 90 | 19.16 | 11.6 | 0.463 | 0.2277 | 0.7 |
| 91 | 19.61 | 11.3 | 0.397 | 0.2275 | 0.5 |
| 92 | 19.78 | 11.1 | 0.441 | 0.2324 | 0.6 |
| 93 | 19.98 | 11.0 | 0.294 | 0.2230 | 0.4 |
| 94 | 20.07 | 10.9 | 0.184 | 0.2289 | 0.1 |
| 95 | 20.17 | 10.8 | 0.246 | 0.2348 | 0.2 |
| 96 | 20.33 | 10.7 | 0.408 | 0.2541 | 0.5 |
| 97 | 20.80 | 10.3 | 0.429 | 0.2492 | 0.5 |
| 98 | 20.95 | 10.2 | 0.324 | 0.2543 | 0.3 |
| 99 | 21.16 | 10.0 | 0.489 | 0.3050 | 0.7 |
| 100 | 21.30 | 9.9 | 0.531 | 0.2935 | 0.6 |
| 101 | 21.68 | 9.6 | 0.683 | 0.3617 | 1.1 |
| 102 | 22.00 | 9.4 | 0.588 | 0.3471 | 0.6 |
| 103 | 22.22 | 9.2 | 0.589 | 0.2996 | 0.7 |
| 104 | 22.69 | 8.9 | 0.974 | 0.4065 | 2.0 |
| 105 | 23.09 | 8.6 | 1.036 | 0.3639 | 2.2 |
| 106 | 23.46 | 8.4 | 0.611 | 0.4062 | 0.6 |
| 107 | 23.66 | 8.2 | 0.478 | 0.4428 | 0.6 |
| 108 | 23.84 | 8.1 | 0.919 | 0.3897 | 1.5 |
| 109 | 24.39 | 7.7 | 2.045 | 0.3079 | 7.5 |
| 110 | 25.00 | 7.3 | 1.681 | 0.3144 | 4.0 |
| 111 | 25.66 | 6.9 | 0.612 | 0.3385 | 0.7 |
| 112 | 25.83 | 6.8 | 0.417 | 0.3996 | 0.2 |
| 113 | 26.16 | 6.6 | 0.912 | 0.3575 | 1.1 |
| 114 | 26.41 | 6.5 | 0.751 | 0.3844 | 0.6 |
| 115 | 27.07 | 6.1 | 0.450 | 0.2966 | 0.3 |
| 116 | 27.37 | 5.9 | 0.637 | 0.3077 | 0.6 |
| 117 | 27.64 | 5.8 | 1.498 | 0.3597 | 2.4 |
| 118 | 28.08 | 5.6 | 1.597 | 0.3028 | 2.9 |
| 119 | 28.74 | 5.2 | 0.654 | 0.3965 | 0.4 |
| 120 | 29.03 | 5.1 | 0.815 | 0.4331 | 0.5 |
| 121 | 29.57 | 4.8 | 0.452 | 0.5587 | 0.1 |
| 122 | 29.87 | 4.7 | 0.864 | 0.5397 | 0.4 |
| 123 | 30.81 | 4.3 | 0.380 | 0.3120 | 0.1 |
| 124 | 30.96 | 4.2 | 0.192 | 0.3831 | 0.0 |
| 125 | 31.31 | 4.1 | 0.563 | 0.2896 | 0.3 |
| 126 | 31.58 | 4.0 | 0.930 | 0.3451 | 0.8 |

The heat capacity comes to 2.10 MJ/(m³ K), and the last column to 2.10 W/(m K). The mean mode moves at 0.59 km/s and has a width of 0.17 THz, against a mean spacing between branches of 31.79/126 = 0.25 THz. Weighted by the particle conductivity, the median speed is 2.51 km/s, the median lifetime 27 ps and the median mean free path 75 nm.

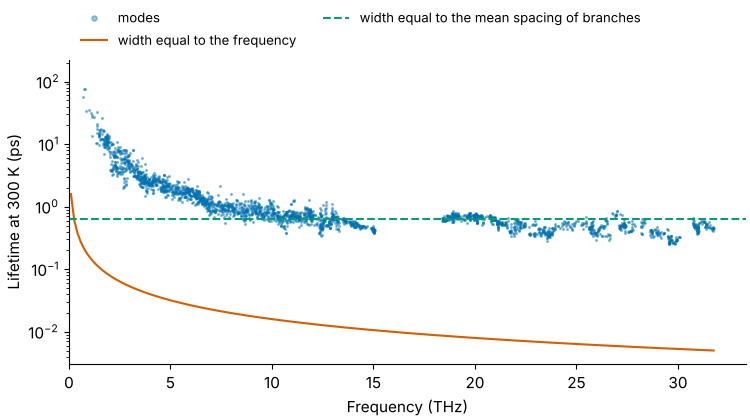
The lifetimes at 300 K of 2,500 modes of S1, picked at random from the mesh's distinct wave vectors. Modes below the dashed line overlap their neighbours, as do some above it where branches crowd. Below the solid line a mode would hardly oscillate, and none of those drawn lies there.

### The conductivity

Conductivities are in W/(m K). x, y and z are the Cartesian axes in which the conventional cell's unit vectors are a = (1.000, 0.000, 0.000), b = (0.000, 1.000, 0.000), c = (0.000, 0.000, 1.000).

| T (K) | xx | yy | zz | yz | xz | xy | Mean as particles | Mean between branches | Mean in total | Width ÷ frequency, capped at 100%, mean by heat capacity |
| --- | --- | --- | --- | --- | --- | --- | --- | --- | --- | --- |
| 50 | 25.602 | 25.602 | 23.765 | 0.000 | 0.000 | 0.000 | 24.944 | 0.045 | 24.989 | 0.1% |
| 100 | 8.606 | 8.606 | 7.690 | 0.000 | 0.000 | 0.000 | 8.164 | 0.137 | 8.301 | 0.4% |
| 150 | 5.156 | 5.156 | 4.587 | 0.000 | 0.000 | 0.000 | 4.733 | 0.234 | 4.966 | 0.7% |
| 200 | 3.782 | 3.782 | 3.386 | 0.000 | 0.000 | 0.000 | 3.325 | 0.325 | 3.650 | 1.1% |
| 300 | 2.651 | 2.651 | 2.416 | 0.000 | 0.000 | 0.000 | 2.105 | 0.468 | 2.573 | 1.7% |
| 400 | 2.176 | 2.176 | 2.010 | 0.000 | 0.000 | 0.000 | 1.554 | 0.567 | 2.121 | 2.3% |
| 500 | 1.915 | 1.915 | 1.787 | 0.000 | 0.000 | 0.000 | 1.237 | 0.636 | 1.873 | 2.9% |
| 600 | 1.750 | 1.750 | 1.646 | 0.000 | 0.000 | 0.000 | 1.029 | 0.686 | 1.715 | 3.4% |
| 750 | 1.590 | 1.590 | 1.509 | 0.000 | 0.000 | 0.000 | 0.823 | 0.740 | 1.563 | 4.3% |
| 900 | 1.488 | 1.488 | 1.420 | 0.000 | 0.000 | 0.000 | 0.686 | 0.779 | 1.465 | 5.1% |

At 300 K the principal values are 2.42, 2.65 and 2.65, and the terms between branches give 18% of the mean. From 300 to 600 K the mean goes as T to the power −0.58, where particles with a classical heat capacity would give −1. The value at 50 K hangs on few modes, and is the least sure.

With the heat capacity C, the mean conductivity gives the diffusivity κ/C, which sets how fast a change of temperature spreads, and the effusivity √(κC), which sets how much heat a surface takes up.

| T (K) | κ (W/(m K)) | C (MJ/(m³ K)) | Diffusivity (mm²/s) | Effusivity (W √s/(m² K)) |
| --- | --- | --- | --- | --- |
| 100 | 8.30 | 0.887 | 9.36 | 2710 |
| 300 | 2.57 | 2.10 | 1.22 | 2330 |
| 600 | 1.72 | 2.70 | 0.635 | 2150 |

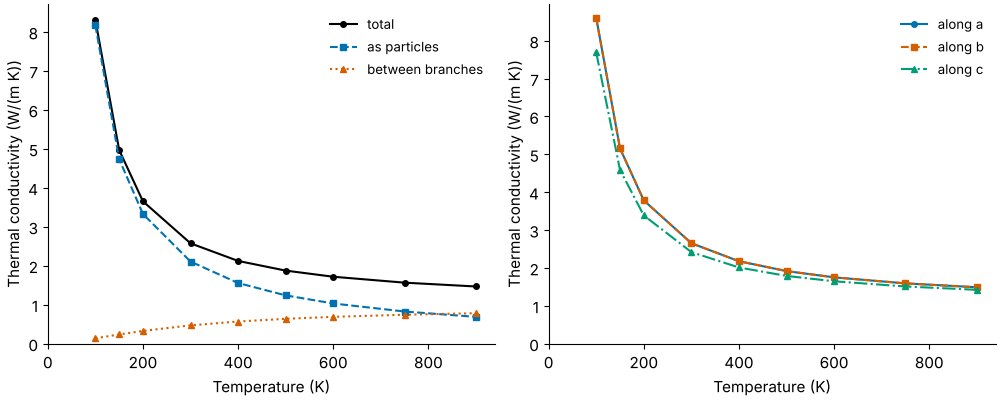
The lattice's thermal conductivity of S1, from the first run (on a mesh, with Lorentzian lines), as the mean over directions with its two parts (left), and in total along the conventional cell's axes (right).

### Which phonons carry it

| Frequency (THz) | Particle conductivity at 300 K (mW/(m K)) |
| --- | --- |
| 0.00 to 1.59 | 1454.9 |
| 1.59 to 3.18 | 311.5 |
| 3.18 to 4.76 | 110.0 |
| 4.76 to 6.35 | 91.5 |
| 6.35 to 7.94 | 41.5 |
| 7.94 to 9.53 | 24.5 |
| 9.53 to 11.12 | 15.1 |
| 11.12 to 12.71 | 9.7 |
| 12.71 to 14.29 | 5.2 |
| 14.29 to 15.88 | 1.0 |
| 15.88 to 17.47 | 0.0 |
| 17.47 to 19.06 | 2.4 |
| 19.06 to 20.65 | 3.0 |
| 20.65 to 22.23 | 4.1 |
| 22.23 to 23.82 | 5.8 |
| 23.82 to 25.41 | 12.9 |
| 25.41 to 27.00 | 2.6 |
| 27.00 to 28.59 | 6.0 |
| 28.59 to 30.17 | 1.4 |
| 30.17 to 31.76 | 1.2 |

| Mean free path up to (nm) | Share of the particle conductivity |
| --- | --- |
| 0.24 | 0.3% |
| 0.48 | 1.5% |
| 0.96 | 5.0% |
| 1.9 | 10.7% |
| 3.9 | 17.7% |
| 7.7 | 23.9% |
| 15 | 28.8% |
| 31 | 34.9% |
| 62 | 41.0% |
| 124 | 79.3% |

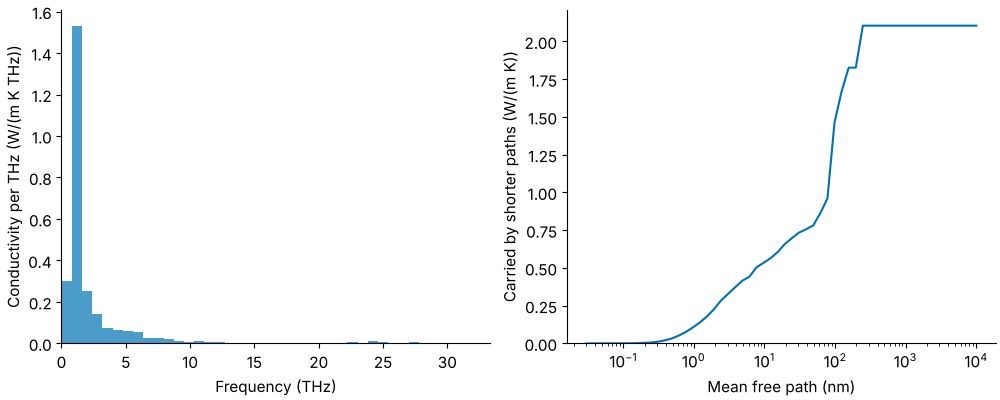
Which phonons of S1 carry the particle part of the conductivity at 300 K, by frequency (left) and accumulated over mean free path (right). Half of it comes from under 1.4 THz, and half from paths shorter than 75 nm.

Walls a distance L apart add a rate of about v/L to each mode. This is the mean conductivity with them, taking the terms between branches as unchanged, beside that of an isotopically pure crystal.

| T (K) | Large crystal | L = 10 nm | L = 30 nm | L = 100 nm | L = 1,000 nm | No isotopes |
| --- | --- | --- | --- | --- | --- | --- |
| 100 | 8.30 | 1.02 | 1.77 | 3.01 | 6.35 | 8.36 |
| 300 | 2.57 | 1.09 | 1.40 | 1.83 | 2.43 | 2.58 |
| 600 | 1.72 | 1.12 | 1.29 | 1.49 | 1.68 | 1.72 |

### Convergence

At 300 K, as means over directions in W/(m K):

| Run | Wave vectors | Range of the constants (Å) | As particles | Between branches | Total |
| --- | --- | --- | --- | --- | --- |
| Main | 100 | 5.30 | 2.105 | 0.468 | 2.573 |
| Coarser mesh | 48 | 5.30 | 1.735 | 0.475 | 2.209 |
| Coarser mesh and shorter range | 48 | 4.34 | 1.622 | 0.474 | 2.096 |

The bar below also uses the test against r²SCAN+rVV10 that was made for the thermal expansion, in which the potential's harmonic forces were 1.01 times DFT's, and its anharmonic ones 1.00 times.

The runs' differences give an error bar on the mean at 300 K. Where the finer mesh gives more, what a mesh misses is taken to go as its spacing. The particle part goes as the harmonic constants to the power 3.5, over the square of the cubic ones, and the coherence roughly as the root of the harmonic ones. Scaling each set to match DFT's forces gives the last two rows.

| Source | Arithmetic | Change (W/(m K)) |
| --- | --- | --- |
| Mesh, carried on to an endless one | (2.573 − 2.209)/(∛(100/48) − 1) | 1.313 |
| Range of the constants | 2.096 − 2.209 | −0.113 |
| The potential against DFT, in the particle part | 2.105 × (1.00²/1.01^3.5 − 1) | −0.072 |
| The potential against DFT, in the coherence | 0.468 × (1/√1.01 − 1) | −0.002 |

The root of the sum of their squares is 1.320 W/(m K).

A finite mesh misses the longest sound waves, and relaxation times treat collisions that keep the crystal momentum as if they resisted the flow. Both tend to make the value too low, and leaving out four-phonon scattering and defects makes it too high.

## The polymorph's values

At 300 K the mean is 2.6 ± 1.3 W/(m K). That bar is the mean's alone, and covers the mesh and the range of the third-order constants, and the potential's difference from DFT. It doesn't cover the harmonic supercell's size, four-phonon scattering, the shift of frequencies with temperature or defects, which may matter more.

At 300 K S1 conducts 2.65, 2.65 and 2.42 W/(m K) along its conventional axes a, b and c. Half of its particle part comes from mean free paths under 75 nm, and grains of 30 nm would bring the mean down to 1.40 W/(m K).

A screw axis or glide plane pairs bands on the zone's faces. Where the mesh has points there, their heat can be counted as coherence, so that share may be too high and the particle part too low. The total is hardly affected, but the figures for grains and free paths rest on the particle part. In S1 a coarser mesh changes the value at 300 K by −14%, so it isn't converged to better than that. The potential has no spins, so magnetic order, its heat capacity and its coupling to the lattice are left out. No separate long-range electric term is added to the phonons, so the splitting of longitudinal from transverse optical modes is missing at Γ and rough near it. The values are for a perfect crystal, and assume that the phase survives at each temperature.


